# The electronic properties of each polymorph of In4TeCl16

The nominal charges in In4TeCl16 are In +3, Te +4 and Cl -1. A search with a learned interatomic potential found its low states, of which a few were chosen to stand for the rest. The states were relaxed in DFT (VASP 6.6.1, r²SCAN+rVV10, PAW, a cutoff of 600 eV, no spin-orbit coupling and no U), keeping their symmetry. They were picked by the potential's energies, as the lowest states of the close polymorphs and of some unlike ones, so some low states are left out. The relaxations used a coarser k-mesh than the final energies and bands. A structure is given by its space group, its conventional cell in Å and degrees, and one atom of each site, with its Wyckoff position and fractional coordinates. Wave vectors and meshes refer to the primitive cell that was calculated, which isn't always the one printed. An atom's neighbours are those within 1.2 times the distance of its nearest, with each distance scaled by the two atoms' covalent radii, and any within the sum of those radii.

The states, with their space group (at a looser tolerance than in the listed structures), their energy in meV per atom above the lowest in DFT and in the learned potential, their volume in Å³/atom, and their r²SCAN+rVV10 gap in eV:
S8 (an ordered state), C2: 0.0, +0.3, 29.82, 3.34 (5.29 in the hybrid)
S1 (an ordered state), P1: +0.1, 0.0, 30.14, 3.36 (5.31 in the hybrid)
S5 (an ordered state), P2: +0.2, +0.2, 30.30, 3.35 (5.30 in the hybrid)
S3 (an ordered state), P1: +0.3, +0.2, 30.11, 3.34 (5.29 in the hybrid)
S2 (an ordered state), P1: +0.3, +0.2, 30.14, 3.34 (5.30 in the hybrid)
S6 (an ordered state), P1: +0.3, +0.2, 30.09, 3.34 (5.30 in the hybrid)
S4 (an ordered state), P1: +0.3, +0.2, 30.13, 3.34 (5.29 in the hybrid)
S7 (an ordered state), P1: +0.4, +0.3, 30.07, 3.34 (5.29 in the hybrid)
S17 (an ordered state), P-1: +4.6, +1.7, 29.11, 3.38 (5.55 in the hybrid)
S157 (an ordered state), I41md: +11.7, +8.7, 27.69, 3.00 (5.12 in the hybrid)
S245 (an ordered state), P1: +22.2, +19.2, 26.76, 3.16 (5.38 in the hybrid)
S220 (an ordered state), P1: +22.4, +16.2, 28.48, 3.43 (5.60 in the hybrid)
The hybrid's share of exact exchange is 1/ε∞. For S1, S157, S220, S245, S5, S17, S4, S3, S2, S7 and S6 it was taken from another low structure's ε∞. Any other ordering takes its framework's.

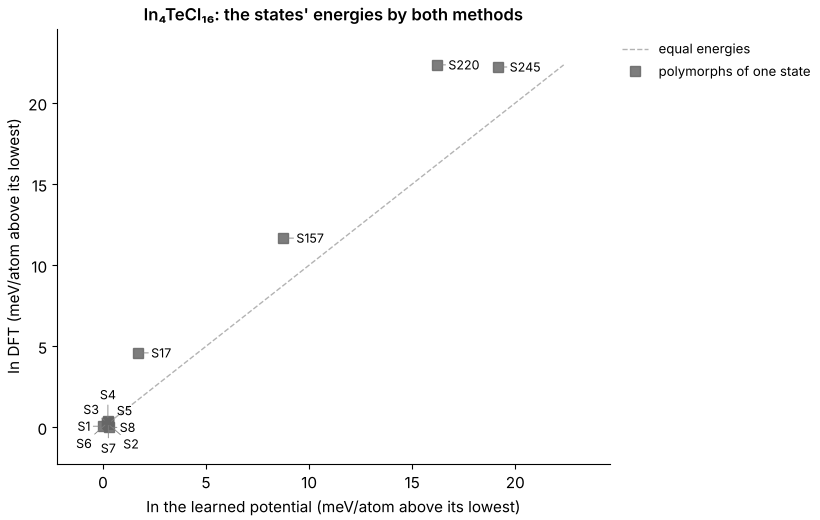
The static energies of the 12 states relaxed in r²SCAN+rVV10 against the learned potential's, by polymorph. DFT puts S8 lowest, and the potential's lowest of these, S1, 0.1 meV/atom above it. After a common shift the two differ by 1.9 meV/atom, as a root mean square.

## Each polymorph's properties

The polymorphs' properties are for static structures, with no thermal expansion and no shift of the gap by vibrations.

Polymorph S8, which is taken as one ordered structure:
volume: 29.82 Å³/atom
r²SCAN+rVV10 gap: 3.336 eV
r²SCAN+rVV10 direct gap: 3.342 eV
gap in the hybrid: 5.287 eV
mean inverse hole mass: 0.08 per electron mass
mean inverse electron mass: 0.71 per electron mass
framework's ε∞: 3.02

Polymorph S1, which is taken as one ordered structure:
volume: 30.14 Å³/atom
r²SCAN+rVV10 gap: 3.355 eV
r²SCAN+rVV10 direct gap: 3.365 eV
gap in the hybrid: 5.313 eV
mean inverse hole mass: 0.11 per electron mass
mean inverse electron mass: 0.82 per electron mass

Polymorph S5, which is taken as one ordered structure:
volume: 30.30 Å³/atom
r²SCAN+rVV10 gap: 3.346 eV
r²SCAN+rVV10 direct gap: 3.353 eV
gap in the hybrid: 5.297 eV
mean inverse hole mass: 0.10 per electron mass
mean inverse electron mass: 0.84 per electron mass

Polymorph S3, which is taken as one ordered structure:
volume: 30.11 Å³/atom
r²SCAN+rVV10 gap: 3.338 eV
r²SCAN+rVV10 direct gap: 3.347 eV
gap in the hybrid: 5.293 eV
mean inverse hole mass: 0.11 per electron mass
mean inverse electron mass: 0.81 per electron mass

Polymorph S2, which is taken as one ordered structure:
volume: 30.14 Å³/atom
r²SCAN+rVV10 gap: 3.341 eV
r²SCAN+rVV10 direct gap: 3.351 eV
gap in the hybrid: 5.296 eV
mean inverse hole mass: 0.12 per electron mass
mean inverse electron mass: 0.85 per electron mass

Polymorph S6, which is taken as one ordered structure:
volume: 30.09 Å³/atom
r²SCAN+rVV10 gap: 3.341 eV
r²SCAN+rVV10 direct gap: 3.349 eV
gap in the hybrid: 5.297 eV
mean inverse hole mass: 0.09 per electron mass
mean inverse electron mass: 0.77 per electron mass

Polymorph S4, which is taken as one ordered structure:
volume: 30.13 Å³/atom
r²SCAN+rVV10 gap: 3.336 eV
r²SCAN+rVV10 direct gap: 3.343 eV
gap in the hybrid: 5.289 eV
mean inverse hole mass: 0.11 per electron mass
mean inverse electron mass: 0.78 per electron mass

Polymorph S7, which is taken as one ordered structure:
volume: 30.07 Å³/atom
r²SCAN+rVV10 gap: 3.339 eV
r²SCAN+rVV10 direct gap: 3.348 eV
gap in the hybrid: 5.293 eV
mean inverse hole mass: 0.11 per electron mass
mean inverse electron mass: 0.75 per electron mass

Polymorph S17, which is taken as one ordered structure:
volume: 29.11 Å³/atom
r²SCAN+rVV10 gap: 3.385 eV
r²SCAN+rVV10 direct gap: 3.394 eV
gap in the hybrid: 5.553 eV
mean inverse hole mass: 0.19 per electron mass
mean inverse electron mass: 0.86 per electron mass

Polymorph S157, which is taken as one ordered structure:
volume: 27.69 Å³/atom
r²SCAN+rVV10 gap: 2.998 eV
r²SCAN+rVV10 direct gap: 2.998 eV
gap in the hybrid: 5.125 eV
mean inverse hole mass: 0.35 per electron mass
mean inverse electron mass: 0.33 per electron mass

Polymorph S245, which is taken as one ordered structure:
volume: 26.76 Å³/atom
r²SCAN+rVV10 gap: 3.160 eV
r²SCAN+rVV10 direct gap: 3.198 eV
gap in the hybrid: 5.384 eV
mean inverse hole mass: 0.14 per electron mass
mean inverse electron mass: 0.99 per electron mass

Polymorph S220, which is taken as one ordered structure:
volume: 28.48 Å³/atom
r²SCAN+rVV10 gap: 3.427 eV
r²SCAN+rVV10 direct gap: 3.436 eV
gap in the hybrid: 5.598 eV
mean inverse hole mass: 0.17 per electron mass
mean inverse electron mass: 0.12 per electron mass

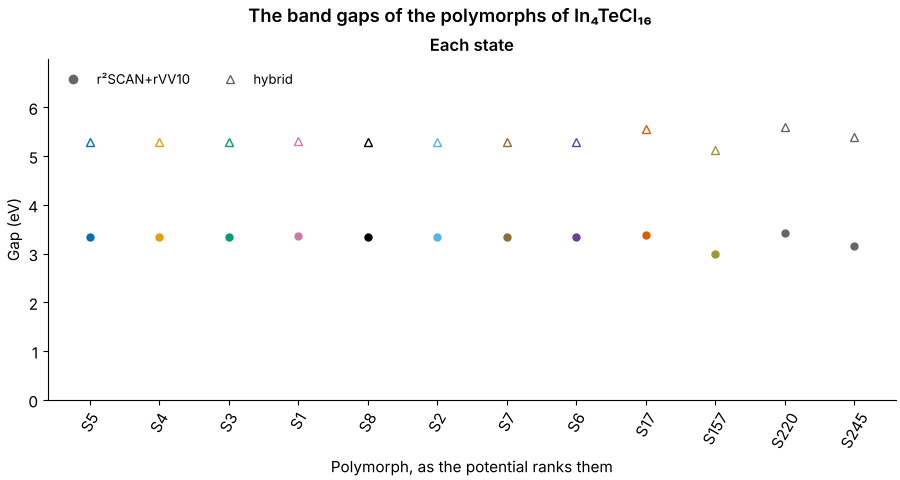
The gaps of each polymorph's states that have DFT, with the hybrid's as triangles; in r²SCAN+rVV10 S5 has 3.35 eV.

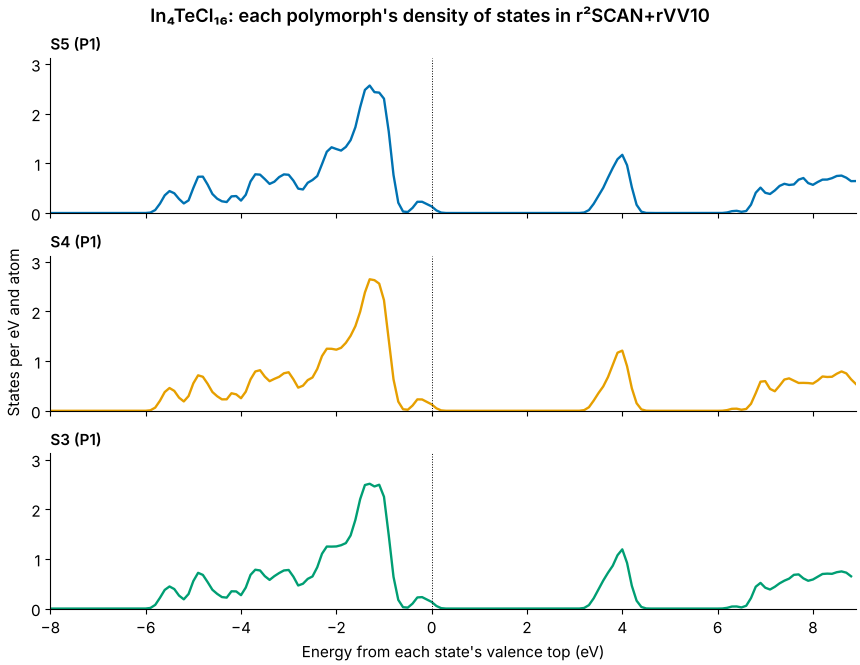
The density of states of S5, S4 and S3, the lowest 3 polymorphs in the potential at 300 K that have DFT. Each state's valence top is put at 0, and each is smeared by 0.1 eV.
